# Inelastic neutron scattering: Np4P3Cl7, polymorph S3

The nominal charges in Np4P3Cl7 are Np +4, P -3 and Cl -1.

The potential here is PET-OMat (pet-omat-s v1.0.0), an open one that learned PBE and covers these elements. It has no spin–orbit coupling, and no bar covers that. Np is given a mass of 237.05, and the heat and damage of radioactive decay are left out.

A neutron that creates a phonon loses that phonon's energy, so the scattering at each momentum transfer Q maps the spectrum. For one mode of angular frequency ω and eigenvector e, the strength is |Σ b·exp(−Q·U·Q/2)·(Q·e)/√m|²·(n + 1)·ħ/(2ω). Σ runs over the primitive cell's N atoms, b is the natural element's coherent scattering length in pymatgen's table, U the atom's mean square displacement, m its mass and n the mode's occupation. The dynamical matrix is taken at Q with the atoms' positions in its phases, so e already holds the phase factor through which the atoms interfere. S(Q, E) is the sum of the strengths in an energy bin, averaged over the directions of Q, and divided by N and by the bin's width. Modes under 0.1 THz are left out.

## Polymorph S3

The phonons are PET-OMat's, from a supercell of 196 atoms. In each of 40 shells of Q, 0.25 1/Å thick, 100 vectors were drawn at random. The table gives S(Q, E) in thousandths of fm² per meV and atom, averaged over ranges of Q in 1/Å. Empty rows are skipped. Below the optical modes the scattering comes from few of the vectors, and is the least sure. Warming fills the low modes, but its thermal factor also weakens every one-phonon line, so the warm spectrum can lie under the cold one at high energies.

| Energy (meV) | 20 K, Q 0 to 2 | 20 K, Q 2 to 4 | 20 K, Q 4 to 6 | 20 K, Q 6 to 8 | 20 K, Q 8 to 10 | 300 K, Q 2 to 10 |
| --- | --- | --- | --- | --- | --- | --- |
| 0.0 to 1.4 | 9.3 | 104.8 | 224.2 | 503.9 | 560.7 | 1686.7 |
| 1.4 to 2.9 | 8.1 | 139.5 | 268.5 | 548.4 | 772.4 | 1599.8 |
| 2.9 to 4.3 | 5.4 | 82.1 | 201.2 | 417.7 | 580.4 | 852.1 |
| 4.3 to 5.8 | 6.2 | 90.7 | 230.5 | 426.8 | 607.6 | 719.4 |
| 5.8 to 7.2 | 5.3 | 81.4 | 210.4 | 372.7 | 564.5 | 560.5 |
| 7.2 to 8.6 | 5.8 | 67.5 | 185.0 | 313.7 | 466.1 | 395.9 |
| 8.6 to 10.1 | 14.2 | 122.3 | 321.2 | 551.4 | 804.0 | 527.8 |
| 10.1 to 11.5 | 13.5 | 115.0 | 309.5 | 515.5 | 750.6 | 452.2 |
| 11.5 to 13.0 | 8.7 | 81.7 | 199.7 | 347.1 | 486.1 | 269.5 |
| 13.0 to 14.4 | 3.7 | 27.8 | 65.6 | 111.3 | 165.2 | 76.2 |
| 14.4 to 15.8 | 2.5 | 20.1 | 60.6 | 102.5 | 132.1 | 66.6 |
| 15.8 to 17.3 | 7.1 | 47.1 | 117.1 | 214.0 | 336.5 | 155.3 |
| 17.3 to 18.7 | 6.6 | 45.7 | 113.8 | 207.6 | 286.1 | 142.2 |
| 18.7 to 20.2 | 14.4 | 101.8 | 253.9 | 439.6 | 630.3 | 277.4 |
| 20.2 to 21.6 | 16.1 | 98.5 | 261.0 | 438.3 | 648.9 | 273.1 |
| 21.6 to 23.0 | 14.3 | 93.1 | 221.8 | 410.7 | 581.0 | 231.7 |
| 23.0 to 24.5 | 8.4 | 44.1 | 120.7 | 208.3 | 309.9 | 115.9 |
| 24.5 to 25.9 | 7.8 | 46.4 | 121.8 | 216.5 | 317.9 | 122.9 |
| 25.9 to 27.4 | 9.7 | 67.1 | 162.6 | 301.6 | 437.8 | 157.0 |
| 27.4 to 28.8 | 11.3 | 60.0 | 145.6 | 266.6 | 422.5 | 141.8 |
| 28.8 to 30.2 | 4.7 | 23.8 | 62.4 | 118.0 | 173.4 | 63.9 |
| 30.2 to 31.7 | 1.5 | 7.9 | 17.3 | 35.4 | 55.1 | 19.7 |
| 31.7 to 33.1 | 0.6 | 2.6 | 8.7 | 14.5 | 22.8 | 9.5 |
| 33.1 to 34.5 | 0.2 | 1.0 | 3.3 | 4.7 | 6.2 | 3.1 |
| 48.9 to 50.4 | 1.2 | 4.5 | 15.3 | 25.2 | 35.7 | 12.7 |
| 54.7 to 56.1 | 1.1 | 4.2 | 13.9 | 23.8 | 30.9 | 10.6 |

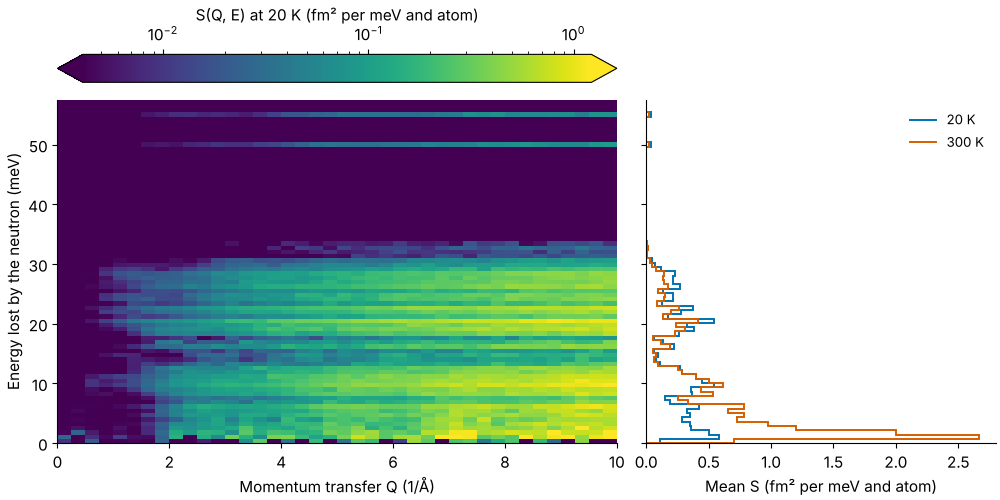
The coherent one-phonon scattering by a powder of S3 at 20 K (left, on a logarithmic scale), and its mean over Q from 2 to 10 1/Å at two temperatures (right). The speckle comes from sampling 100 vectors in each shell of Q.

These are the peaks of the mean spectrum at 20 K. A peak is a bin, 0.72 meV wide, that stands over three combined standard errors above the dip between it and any higher one. The search starts after the first bin that lies wholly above 0.1 THz, and at most the ten highest are listed. The spectrum is highest at 1.1 meV, with S = 0.5851 ±0.0508, but that bin doesn't pass this test, so the table omits it.

| Energy (meV) | THz | S (fm² per meV and atom) | Standard error of S over ten batches of directions |
| --- | --- | --- | --- |
| 6.1 | 1.48 | 0.4259 | ±0.0069 |
| 9.7 | 2.35 | 0.5416 | ±0.0106 |
| 14.8 | 3.57 | 0.0969 | ±0.0061 |
| 16.2 | 3.92 | 0.2243 | ±0.0057 |
| 19.1 | 4.61 | 0.3845 | ±0.0081 |
| 20.5 | 4.96 | 0.5463 | ±0.0107 |
| 22.7 | 5.48 | 0.3775 | ±0.0056 |
| 24.8 | 6.00 | 0.2151 | ±0.0068 |
| 26.3 | 6.35 | 0.2671 | ±0.0057 |
| 50.0 | 12.10 | 0.0403 | ±0.0010 |

## Limits

As a test, six supercells were drawn from the harmonic phonons' own distribution of displacements, with zero-point motion. This is the rms force that the harmonic constants miss in them, as a share of the whole, at the first of 100, 300 and 600 K where it passes 40%. A large share need not shift an element's mean frequency much.

| T (K) | All atoms of S3 | P | Cl | Np |
| --- | --- | --- | --- | --- |
| 600 | 40% | 32% | 43% | 42% |

The bars cover the sampling alone. Incoherent scattering, absorption, scattering by several phonons and the modes' widths are left out, as is which Q and E an instrument can reach. For these phonons DFT's structure of S3 was relaxed afresh in PET-OMat, which changed it by 10.1% in volume and up to 0.68 Å in an atom's place. The phonons are those of the result, which can differ from the search's structure too. As relaxed in the potential, S3 has only the symmetry P1 within the tolerance used, so tensors' entries that DFT's Pc forbids, and small differences between its equal sites, shouldn't be trusted. This potential isn't exactly invariant under rotation, so that need not be a real distortion. In S3 40% of the rms force at 600 K isn't harmonic, so its values at that temperature and above are rough. No separate long-range electric term is added to the phonons, so the splitting of longitudinal from transverse optical modes is missing at Γ and rough near it. The potential has no spins, and magnetic scattering is left out.


Relaxed in PET-OMat, S3 has the same structure as S5, with no atom over 0.02 Å from its counterpart. So these values are that one
  structure's, and can't tell those polymorphs apart.